# Growing a film: the amorphous limit and substrates: CoRe6Au, polymorph F1

CoRe6Au is treated as an alloy, with no charges.

Five copies of S1, of 96 atoms each, were melted in the learned potential at 3200 K, which is superheated and no melting point, and held there for 8 ps. Each liquid was relaxed as it stood, and also cooled from 2400 to 640 K at 55 K/ps and then relaxed.

To melt it, the crystal was expanded and heated in steps. The slowest element's mean square displacement in each step, as the median of the five, and then in each held liquid over its second half:
```
1200 K  0.13 Å²
1600 K  0.25 Å²
2000 K  0.92 Å²
2500 K  3.65 Å²
3200 K  7.27 Å²
in the liquids: 8.3 10.1 9.1 8.9 10.1 Å²
```

Energies in meV/atom at 0 K. Strongest Bragg peak (S1 has 1.00; above 0.5 not counted as a glass).
```
melt  quench   E - E(S1)  V/V(S1)  Bragg peak
   1  at once     +272.6     1.05        0.24
   2  at once     +248.5     1.05        0.14
   3  at once     +249.4     1.04        0.20
   4  at once     +264.8     1.05        0.22
   5  at once     +287.1     1.05        0.18
   1  cooled      +246.8     1.04        0.19
   2  cooled      +255.5     1.05        0.21
   3  cooled      +223.4     1.04        0.29
   4  cooled      +234.7     1.04        0.17
   5  cooled      +196.2     1.03        0.38
at once: 5 glasses, lowest +248.5, mean +264.5, standard deviation 16.3
cooled: 5 glasses, lowest +196.2, mean +231.3, standard deviation 23.1
```

The samples are small and were cooled in picoseconds, so a real amorphous film would lie lower, and the limit is an upper bound. The standard deviation is between melts, and leaves out the error of the potential. Only lattices were compared, with nothing calculated of the interface or of reactions at it. Matches in large cells often arise by chance.

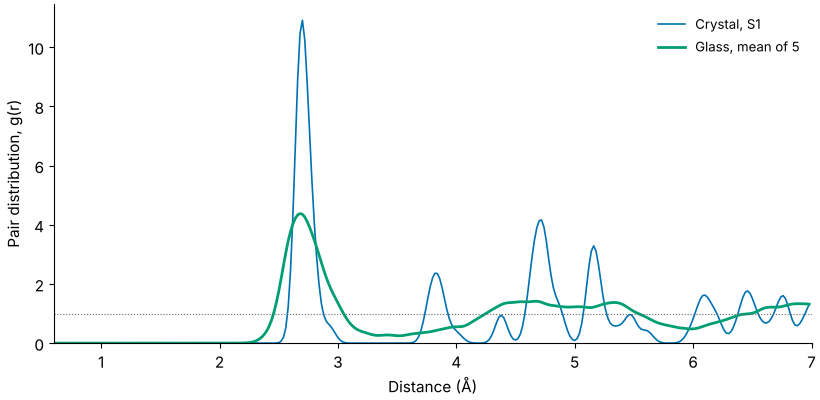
The pair distribution of all atoms in S1 and in the cooled glasses, broadened by 0.05 Å.

Each close polymorph's matches follow. Planes are indexed in the conventional cell on the first line, and a positive strain stretches the film.

```
F1: Pmma, a b c 4.371 2.730 9.505, angles 90.0 90.0 90.0, from DFT, at this ordering's positions with shared sites taken as one
substrate  face        film plane  cells, film:substrate  area (Å²)  film's strains (%)
Pt         (1 1 1)     (1 0 0)                       1:4       26.7  +1.74 +1.25
Al2O3      (1 1 -2 0)  (0 0 1)                       3:1       35.5  +0.43 -1.16
Cu         (1 1 1)     (0 1 1)                       1:8       43.9  +1.84 -0.24
SiC        (0 0 0 1)   (1 0 0)                       2:6       49.1  -2.50 -2.98
SrTiO3     (1 1 1)     (1 0 0)                       2:2       52.6  +0.93 +0.43
AlN        (0 0 0 1)   (1 0 0)                       2:6       50.0  -1.63 -2.11
substrates that match: 11 of 29, the first 6 shown
```

Those substrates' conventional cells, in Å, as relaxed in r²SCAN+rVV10:
```
Pt       Fm-3m     3.929 3.929 3.929
Al2O3    R-3c      4.750 4.750 12.962
Cu       Fm-3m     3.561 3.561 3.561
SiC      P6_3mc    3.074 3.074 10.063
SrTiO3   Pm-3m     3.897 3.897 3.897
AlN      P6_3mc    3.101 3.101 4.969
```
